# Polymorphs under pressure: TiXeO3, polymorph S7

DFT here is VASP in r²SCAN+rVV10.

The nominal charges in TiXeO3 are Ti +4, Xe +2 and O -2.

## The polymorphs of TiXeO3 under pressure

Pressure favours the denser polymorph, since its free energy rises at a rate equal to its volume. All are counted from S7, which has the lowest free energy at 300 K among those calculated in DFT, though it need not have the lowest static energy. To first order, one that lies ΔF above it and differs in volume by ΔV overtakes it at P = −ΔF/ΔV, where one GPa times one Å³ is 6.2415 meV. The static energy ΔE gives a second estimate, without vibrations or the orderings' entropy.

No new runs are needed for this. A static energy is that of the polymorph's lowest state, as it was relaxed for the ranking in r²SCAN+rVV10 without a U and with spins started parallel, with no spin–orbit coupling, and a volume is the mean over its states by their shares at 300 K. The free energies are those of the polymorphs' ranking, which adds the learned potential's harmonic vibrations and the orderings' entropy to DFT's energies. A relaxation settles a volume only roughly, so a ΔV within a chosen 0.5%, here 0.114 Å³/atom, is taken to leave the crossing unresolved.

| polymorph | volume (Å³/atom) | ΔV (Å³/atom) | ΔF at 300 K (meV/atom) | static ΔE (meV/atom) | crossing at 300 K (GPa) | static crossing (GPa) |
| --- | --- | --- | --- | --- | --- | --- |
| S7 | 22.857 | 0.000 | 0.00 | 0.00 | — | — |
| S18 | 23.345 | +0.488 | +1.01 | +1.62 | none | none |
| S15 | 23.434 | +0.577 | +1.04 | +1.65 | none | none |
| S1 | 22.835 | -0.022 | +1.17 | -0.40 | unresolved | unresolved |
| S27 | 23.475 | +0.618 | +1.52 | +2.33 | none | none |
| S3 | 22.887 | +0.030 | +1.72 | -0.49 | unresolved | unresolved |
| S36 | 23.688 | +0.831 | +2.09 | +3.13 | none | none |
| S2 | 22.783 | -0.074 | +2.20 | -0.36 | unresolved | unresolved |
| S6 | 22.886 | +0.029 | +2.43 | +0.63 | unresolved | unresolved |
| S8 | 22.718 | -0.139 | +2.44 | +0.16 | above 1.8 | 0.18 |
| S133 | 22.756 | -0.101 | +2.47 | +0.50 | unresolved | unresolved |
| S326 | 25.261 | +2.404 | +2.51 | +9.39 | none | none |
| S5 | 22.882 | +0.025 | +2.55 | +0.35 | unresolved | unresolved |
| S83 | 22.431 | -0.426 | +2.64 | -0.61 | 0.99 | already lower |
| S4 | 22.828 | -0.029 | +3.31 | +0.73 | unresolved | unresolved |

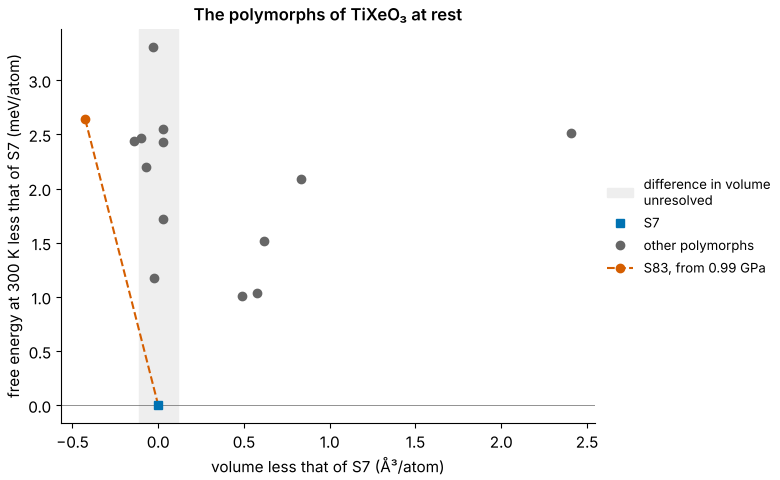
Each polymorph's free energy at 300 K against its static volume, both counted from those of S7. Pressure favours the points to the left. A dashed line leads to each polymorph that takes over, and its steepness is proportional to the pressure at which it does.

First order neglects that two polymorphs may compress differently, so it holds only at a pressure that is small beside the bulk modulus. That of S7, as Reuss's bound from its elastic tensor, is 8.8 GPa, and the order is followed to a fifth of it, 1.8 GPa. At 300 K, S83 takes over from S7 at 2.64/(0.426 × 6.2415) = 0.99 GPa. Moving their difference in volume by 0.114 either way makes that 0.78 to 1.36 GPa, and each meV per atom of error in their free energies moves it by 0.38 GPa.

warning: A takeover at over about a twelfth of the bulk modulus can be far off in first order, or not happen at all. The less dense polymorph is often the softer, so the difference in volume shrinks under pressure, which no range here covers.

### How far to trust it

The thermal terms are the learned potential's and harmonic, which is poor for a polymorph with soft modes, and nothing here measures their error. The volumes are static ones at rest, so thermal expansion is left out. Only polymorphs that were calculated in DFT are compared, so a denser one that is high at rest would be missed, and so would decomposition into other compounds. The first-order comparison has no U, whose effect on that order wasn't calculated.
